# Growing a film: the amorphous limit and substrates: La2CeZn3Pb3Br21, polymorph F1

The nominal charges in La2CeZn3Pb3Br21 are La +3, Ce +3, Zn +2, Pb +2 and Br -1.

Five copies of S1, of 120 atoms each, were melted in the learned potential at 2000 K, which is superheated and no melting point, and held there for 8 ps. Each liquid was relaxed as it stood, and also cooled from 1500 to 400 K at 34.4 K/ps and then relaxed.

To melt it, the crystal was expanded and heated in steps. The slowest element's mean square displacement in each step, as the median of the five, and then in each held liquid over its second half:
```
1200 K  1.15 Å²
1600 K  3.43 Å²
2000 K  6.72 Å²
in the liquids: 9.2 12.1 10.4 4.4 9.7 Å²
```

Energies in meV/atom at 0 K. Strongest Bragg peak (S1 has 0.72; above 0.5 not counted as a glass). Share of the nominal anions bonded to another one.
```
melt  quench   E - E(S1)  V/V(S1)  Bragg peak  paired anions
   1  at once      +56.7     1.10        0.12           0.00
   2  at once      +63.7     1.15        0.12           0.00
   3  at once      +51.4     1.09        0.13           0.00
   4  at once      +76.3     1.10        0.13           0.00
   5  at once      +61.0     1.11        0.10           0.00
   1  cooled       +58.1     1.12        0.12           0.00
   2  cooled       +52.1     1.15        0.13           0.00
   3  cooled       +52.1     1.12        0.14           0.00
   4  cooled       +53.4     1.16        0.12           0.00
   5  cooled       +57.2     1.13        0.12           0.00
at once: 5 glasses, lowest +51.4, mean +61.8, standard deviation 9.3
cooled: 5 glasses, lowest +52.1, mean +54.6, standard deviation 2.9
```

The samples are small and were cooled in picoseconds, so a real amorphous film would lie lower, and the limit is an upper bound. The standard deviation is between melts, and leaves out the error of the potential. Only lattices were compared, with nothing calculated of the interface or of reactions at it. Matches in large cells often arise by chance.

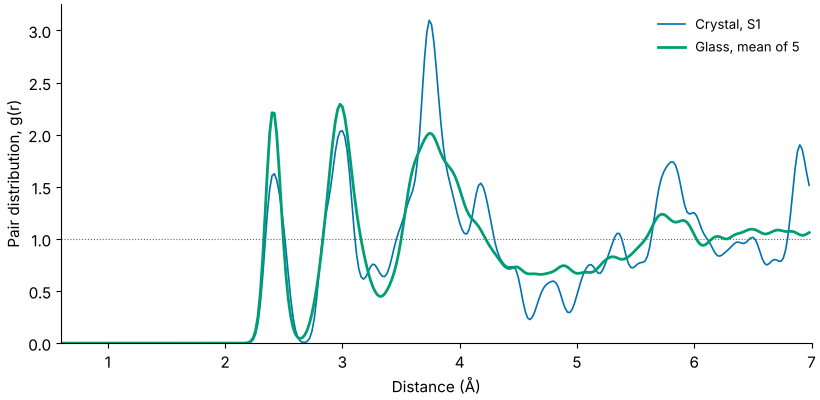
The pair distribution of all atoms in S1 and in the cooled glasses, broadened by 0.05 Å.

Each close polymorph's matches follow. Planes are indexed in the conventional cell on the first line, and a positive strain stretches the film.

```
F1: P1, a b c 6.922 7.848 12.101, angles 73.9 74.3 89.5, from DFT, at this ordering's positions with shared sites taken as one
substrate  face        film plane  cells, film:substrate  area (Å²)  film's strains (%)
GaAs       (1 1 1)     (0 0 1)                       1:4       55.3  +1.89 -0.13
Ge         (1 1 1)     (0 0 1)                       1:4       55.4  +1.98 -0.05
MgO        (1 1 1)     (0 0 1)                      2:14      106.3  -0.11 -2.09
SrTiO3     (0 0 1)     (1 0 0)                       1:6       91.1  +2.49 -2.58
NaCl       (0 0 1)     (1 0 1)                       1:6       92.4  +2.86 -2.54
CdTe       (1 1 1)     (0 0 1)                       2:6      110.6  +1.89 -0.13
substrates that match: 6 of 29
```

```
F3: P1, a b c 10.486 12.198 15.737, angles 67.8 77.9 89.9, from DFT, at this ordering's positions with shared sites taken as one
substrates that match: 0 of 29
```

```
F2: P1, a b c 12.362 12.875 12.892, angles 90.4 110.5 110.0, from DFT, at this ordering's positions with shared sites taken as one
substrates that match: 0 of 29
```

```
S556: P1, a b c 10.359 12.748 15.714, angles 66.5 73.7 85.5, from DFT
substrates that match: 0 of 29
```

```
S445: P1, a b c 10.279 12.866 15.743, angles 113.5 103.1 94.4, from DFT
substrates that match: 0 of 29
```

```
S335: P1, a b c 10.342 14.127 14.600, angles 108.9 99.7 105.7, from DFT
substrates that match: 0 of 29
```

```
S448: P1, a b c 10.392 12.212 15.924, angles 111.2 102.3 90.8, from DFT
substrates that match: 0 of 29
```

```
S432: P1, a b c 10.430 12.093 15.922, angles 112.2 101.5 91.6, from DFT
substrates that match: 0 of 29
```

```
S442: P1, a b c 10.383 12.217 15.844, angles 111.7 101.7 91.4, from DFT
substrates that match: 0 of 29
```

```
S375: P1, a b c 10.463 12.095 15.664, angles 68.0 77.6 89.5, from DFT
substrates that match: 0 of 29
```

Those substrates' conventional cells, in Å, as relaxed in r²SCAN+rVV10:
```
GaAs     F-43m     5.649 5.649 5.649
Ge       Fd-3m     5.654 5.654 5.654
MgO      Fm-3m     4.187 4.187 4.187
SrTiO3   Pm-3m     3.897 3.897 3.897
NaCl     Fm-3m     5.551 5.551 5.551
CdTe     F-43m     6.523 6.523 6.523
```
